# Growing a film: the amorphous limit and substrates: PoGeO3, polymorph S7

The nominal charges in PoGeO3 are Po +2, Ge +4 and O -2.

Five copies of S1, of 100 atoms each, were melted in the learned potential at 3200 K, which is superheated and no melting point, and held there for 4 ps. Each liquid was relaxed as it stood, and also cooled from 2400 to 640 K at 110 K/ps and then relaxed.

To melt it, the crystal was expanded and heated in steps. The slowest element's mean square displacement in each step, as the median of the five, and then in each held liquid over its second half:
```
1200 K  0.76 Å²
1600 K  0.91 Å²
2000 K  1.58 Å²
2500 K  2.25 Å²
3200 K  5.30 Å²
in the liquids: 10.3 8.3 10.2 7.7 8.8 Å²
```

Energies in meV/atom at 0 K. Strongest Bragg peak (S1 has 0.93; above 0.5 not counted as a glass). Share of the nominal anions bonded to another one.
```
melt  quench   E - E(S1)  V/V(S1)  Bragg peak  paired anions
   1  at once     +169.2     1.25        0.17           0.00
   2  at once     +133.1     1.20        0.18           0.00
   3  at once     +161.3     1.18        0.16           0.00
   4  at once     +188.3     1.24        0.15           0.00
   5  at once     +176.0     1.25        0.19           0.00
   1  cooled       +77.5     1.30        0.15           0.00
   2  cooled      +100.0     1.32        0.14           0.00
   3  cooled      +145.2     1.38        0.19           0.00
   4  cooled      +107.2     1.28        0.14           0.00
   5  cooled       +92.1     1.30        0.14           0.00
at once: 5 glasses, lowest +133.1, mean +165.6, standard deviation 20.7
cooled: 5 glasses, lowest +77.5, mean +104.4, standard deviation 25.3
```

The samples are small and were cooled in picoseconds, so a real amorphous film would lie lower, and the limit is an upper bound. The standard deviation is between melts, and leaves out the error of the potential. Only lattices were compared, with nothing calculated of the interface or of reactions at it. Matches in large cells often arise by chance.

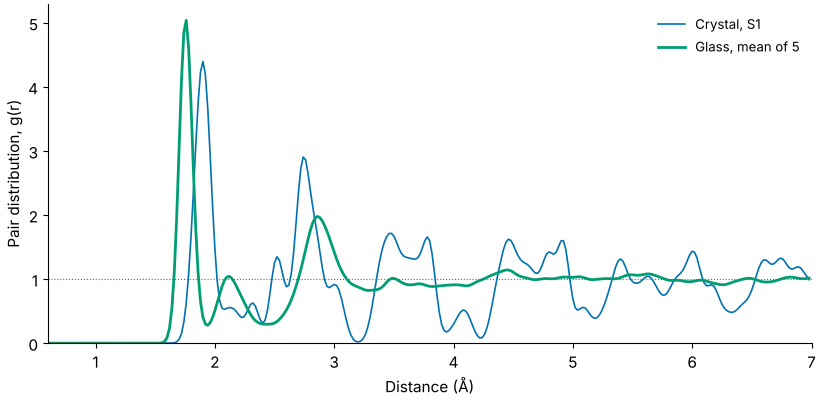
The pair distribution of all atoms in S1 and in the cooled glasses, broadened by 0.05 Å.

Each close polymorph's matches follow. Planes are indexed in the conventional cell on the first line, and a positive strain stretches the film.

```
S7: C2/c, a b c 6.855 17.177 4.879, angles 90.0 105.2 90.0, from DFT
substrate  face        film plane  cells, film:substrate  area (Å²)  film's strains (%)
Pt         (1 1 1)     (0 1 0)                      2:10       66.8  +2.82 +0.72
substrates that match: 1 of 29
```

```
S5: P2_1, a b c 9.107 4.411 9.257, angles 90.0 107.3 90.0, from DFT
substrate  face        film plane  cells, film:substrate  area (Å²)  film's strains (%)
BaF2       (1 1 1)     (1 0 1)                       1:4       65.8  +2.08 -1.15
Cu         (1 1 1)     (1 0 1)                      1:12       65.9  +2.11 -1.12
KCl        (0 0 1)     (1 0 -2)                      1:4       77.6  -0.11 -1.01
Ge         (0 0 1)     (0 0 1)                       2:5       79.9  +1.35 -1.84
GaAs       (0 0 1)     (0 0 1)                       2:5       79.8  +1.26 -1.92
KTaO3      (0 0 1)     (0 0 1)                       2:5       79.3  +0.94 -2.23
substrates that match: 8 of 29, the first 6 shown
```

```
S11: P1, a b c 4.377 10.978 22.754, angles 77.7 89.9 90.0, from DFT
substrate  face        film plane  cells, film:substrate  area (Å²)  film's strains (%)
Cu         (1 1 1)     (0 1 0)                      1:18       98.8  -0.26 -0.52
BaF2       (1 1 1)     (0 1 0)                       1:6       98.8  -0.29 -0.55
KCl        (0 0 1)     (0 0 1)                       2:5       97.0  +0.64 +0.32
substrates that match: 3 of 29
```

```
S2: P-1, a b c 5.119 8.767 11.660, angles 82.2 85.8 82.2, from DFT
substrate  face        film plane  cells, film:substrate  area (Å²)  film's strains (%)
Cu         (1 1 1)     (0 0 1)                      2:16       87.8  +0.53 -1.73
MgO        (1 1 0)     (0 1 2)                       1:8       99.2  +0.27 -1.66
Pt         (1 1 1)     (0 1 0)                      2:17      113.6  -1.97 -2.65
substrates that match: 3 of 29
```

```
S8: P1, a b c 4.561 10.996 22.435, angles 77.8 89.9 89.8, from DFT
substrate  face        film plane  cells, film:substrate  area (Å²)  film's strains (%)
TiO2       (0 0 1)     (0 1 1)                       1:5      105.0  +0.51 +0.47
MgF2       (0 0 1)     (0 1 1)                       1:5      105.6  +0.78 +0.74
CdTe       (0 0 1)     (0 1 1)                       1:5      106.4  +1.17 +1.12
KBr        (0 0 1)     (0 1 1)                       1:5      106.8  +1.38 +1.33
AlN        (0 0 0 1)   (0 0 1)                      2:12      100.0  +2.00 -2.30
LaAlO3     (0 0 0 1)   (0 0 1)                       2:4       99.2  +1.61 -2.67
substrates that match: 6 of 29
```

```
S3: P1, a b c 5.121 11.632 17.593, angles 83.0 81.7 85.7, from DFT
substrate  face        film plane  cells, film:substrate  area (Å²)  film's strains (%)
Cu         (1 1 1)     (0 1 0)                      1:16       87.8  +0.21 -1.66
MgO        (1 1 0)     (0 1 1)                       1:8       99.2  +0.13 -2.34
LiNbO3     (0 0 0 1)   (0 1 -1)                      1:5      113.3  +2.37 -1.66
Pt         (1 1 1)     (0 0 1)                      2:17      113.6  -1.85 -2.56
substrates that match: 4 of 29
```

```
S4: P1, a b c 4.853 9.182 11.512, angles 85.9 84.5 79.2, from DFT
substrate  face        film plane  cells, film:substrate  area (Å²)  film's strains (%)
Pt         (1 1 1)     (0 1 -1)                     1:11       73.5  +2.61 -1.36
SrTiO3     (1 1 0)     (0 0 1)                       2:4       85.9  +0.01 -1.86
KTaO3      (1 1 0)     (0 0 1)                       2:4       89.7  +2.19 +0.27
Cu         (1 1 1)     (1 0 0)                      1:19      104.3  +0.65 -1.70
Al2O3      (0 0 0 1)   (0 1 2)                       1:5       97.7  -1.23 -2.16
GaAs       (1 1 0)     (0 0 1)                       2:4       90.3  +2.52 +0.60
substrates that match: 8 of 29, the first 6 shown
```

```
S9: P1, a b c 4.969 11.435 17.997, angles 93.7 94.2 93.5, from DFT
substrate  face        film plane  cells, film:substrate  area (Å²)  film's strains (%)
Cu         (1 1 1)     (0 1 1)                      1:20      109.8  +2.13 -1.32
Al2O3      (1 1 -2 0)  (0 1 -1)                      1:3      106.6  +2.99 +1.19
Pt         (1 1 1)     (0 0 1)                      2:17      113.6  +0.83 -0.66
MgO        (1 1 0)     (0 0 1)                       2:9      111.5  +0.34 -1.99
BaF2       (0 0 1)     (0 0 1)                       2:6      114.1  +2.83 -2.21
substrates that match: 5 of 29
```

Those substrates' conventional cells, in Å, as relaxed in r²SCAN+rVV10:
```
Pt       Fm-3m     3.929 3.929 3.929
BaF2     Fm-3m     6.166 6.166 6.166
Cu       Fm-3m     3.561 3.561 3.561
KCl      Fm-3m     6.230 6.230 6.230
Ge       Fd-3m     5.654 5.654 5.654
GaAs     F-43m     5.649 5.649 5.649
KTaO3    Pm-3m     3.982 3.982 3.982
MgO      Fm-3m     4.187 4.187 4.187
TiO2     P4_2/mnm  4.583 4.583 2.951
MgF2     P4_2/mnm  4.595 4.595 3.030
CdTe     F-43m     6.523 6.523 6.523
KBr      Fm-3m     6.537 6.537 6.537
AlN      P6_3mc    3.101 3.101 4.969
LaAlO3   R-3c      5.351 5.351 13.075
LiNbO3   R3c       5.115 5.115 13.844
SrTiO3   Pm-3m     3.897 3.897 3.897
Al2O3    R-3c      4.750 4.750 12.962
```
